# Growing a film: the amorphous limit and substrates: Cr2Se2O7, polymorph S1

The nominal charges in Cr2Se2O7 are Cr +3, Se +4 and O -2.

Five copies of S1, of 110 atoms each, were melted in the learned potential at 2500 K, which is superheated and no melting point, and held there for 8 ps. Each liquid was relaxed as it stood, and also cooled from 1875 to 500 K at 43 K/ps and then relaxed.

To melt it, the crystal was expanded and heated in steps. The slowest element's mean square displacement in each step, as the median of the five, and then in each held liquid over its second half:
```
1200 K  0.10 Å²
1600 K  0.24 Å²
2000 K  0.86 Å²
2500 K  6.42 Å²
in the liquids: 10.5 13.6 20.4 19.5 13.5 Å²
```

Energies in meV/atom at 0 K. Strongest Bragg peak (S1 has 0.97; above 0.5 not counted as a glass). Share of the nominal anions bonded to another one.
```
melt  quench   E - E(S1)  V/V(S1)  Bragg peak  paired anions
   1  at once     +310.2     1.23        0.13           0.00
   2  at once     +265.8     1.12        0.23           0.00
   3  at once     +274.6     1.15        0.13           0.00
   4  at once     +249.3     1.22        0.13           0.00
   5  at once     +224.9     1.14        0.16           0.00
   1  cooled      +154.2     1.19        0.15           0.00
   2  cooled      +164.3     1.19        0.13           0.00
   3  cooled      +172.2     1.28        0.20           0.00
   4  cooled      +139.9     1.06        0.16           0.00
   5  cooled      +171.0     1.21        0.17           0.00
at once: 5 glasses, lowest +224.9, mean +265.0, standard deviation 31.6
cooled: 5 glasses, lowest +139.9, mean +160.3, standard deviation 13.5
```

The samples are small and were cooled in picoseconds, so a real amorphous film would lie lower, and the limit is an upper bound. The standard deviation is between melts, and leaves out the error of the potential. Only lattices were compared, with nothing calculated of the interface or of reactions at it. Matches in large cells often arise by chance.

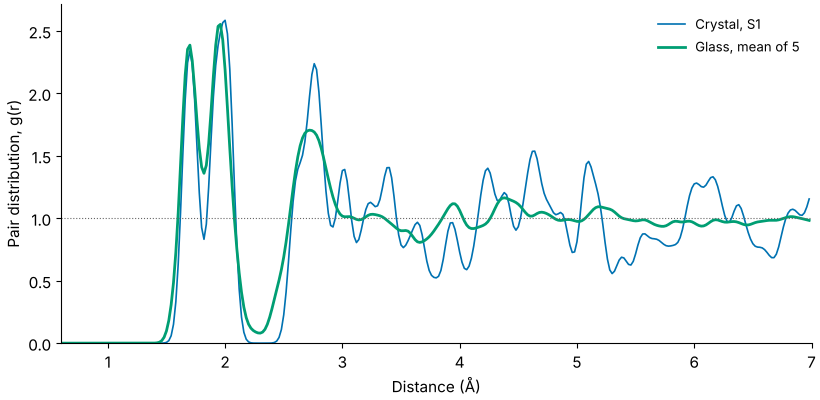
The pair distribution of all atoms in S1 and in the cooled glasses, broadened by 0.05 Å.

Each close polymorph's matches follow. Planes are indexed in the conventional cell on the first line, and a positive strain stretches the film.

```
S1: P-1, a b c 5.080 7.226 8.071, angles 74.7 74.5 87.3, from DFT
substrate  face        film plane  cells, film:substrate  area (Å²)  film's strains (%)
Pt         (1 1 1)     (0 0 1)                      2:11       73.5  +1.74 -1.47
InP        (1 1 0)     (0 0 1)                       2:3       73.5  +2.47 -2.19
Au         (1 1 1)     (0 0 1)                      2:10       72.9  +2.15 -2.69
LiF        (0 0 1)     (0 0 1)                       2:9       71.2  -0.15 -2.80
Al2O3      (0 1 -1 2)  (0 0 1)                       2:3       72.9  +2.28 -2.80
MgAl2O4    (1 1 0)     (0 1 1)                       2:2       92.0  +2.13 -2.90
substrates that match: 9 of 29, the first 6 shown
```

```
S2: P1, a b c 5.031 7.176 7.899, angles 76.3 84.2 89.8, from DFT
substrate  face        film plane  cells, film:substrate  area (Å²)  film's strains (%)
MgO        (1 1 0)     (0 0 1)                       1:3       37.2  +1.94 +1.03
Au         (1 1 1)     (0 0 1)                      2:10       72.9  +1.10 -0.14
InP        (1 1 0)     (0 0 1)                       2:3       73.5  +1.35 +0.44
Al2O3      (0 1 -1 2)  (0 0 1)                       2:3       72.9  +1.72 -0.73
KCl        (0 0 1)     (0 1 0)                       2:4       77.6  +0.85 -2.66
LiF        (0 0 1)     (0 1 1)                      2:12       94.9  +2.84 -1.32
substrates that match: 8 of 29, the first 6 shown
```

```
S7: C2, a b c 13.714 10.953 3.925, angles 90.0 106.2 90.0, from DFT
substrate  face        film plane  cells, film:substrate  area (Å²)  film's strains (%)
SrTiO3     (1 1 0)     (1 0 0)                       1:2       43.0  +0.63 -0.70
GaP        (1 1 0)     (1 0 0)                       1:2       41.8  -0.69 -2.00
Si         (1 1 0)     (1 0 0)                       1:2       41.8  -0.77 -2.09
CaF2       (1 1 0)     (1 0 0)                       1:2       41.4  -1.17 -2.48
KTaO3      (1 1 0)     (1 0 0)                       1:2       44.8  +2.82 +1.46
LiF        (0 0 1)     (3 1 0)                       1:9       71.2  +1.41 +1.04
substrates that match: 10 of 29, the first 6 shown
```

```
S5: P2_1/m, a b c 4.603 5.810 10.139, angles 90.0 92.1 90.0, from DFT
substrate  face        film plane  cells, film:substrate  area (Å²)  film's strains (%)
Au         (1 1 1)     (1 0 0)                       1:8       58.3  -0.12 -0.87
MgAl2O4    (1 1 1)     (1 0 0)                       1:2       56.3  -1.85 -2.58
MgO        (1 1 1)     (1 0 0)                       1:8       60.7  +1.91 +1.15
Ge         (0 0 1)     (1 0 1)                       1:4       63.9  +0.17 -2.68
GaAs       (0 0 1)     (1 0 1)                       1:4       63.8  +0.08 -2.76
KBr        (0 0 1)     (0 1 1)                       2:5      106.8  +1.47 -2.09
substrates that match: 17 of 29, the first 6 shown
```

```
S12: P1, a b c 3.931 8.632 8.769, angles 97.8 102.7 99.6, from DFT
substrate  face        film plane  cells, film:substrate  area (Å²)  film's strains (%)
SrTiO3     (1 1 0)     (0 1 -1)                      1:2       43.0  +2.70 -2.74
GaP        (1 1 1)     (0 1 1)                       1:4       51.2  +2.45 -2.88
Si         (1 1 1)     (0 1 1)                       1:4       51.2  +2.37 -2.96
KTaO3      (1 1 0)     (0 1 0)                       2:3       67.3  +1.32 -1.28
GaAs       (1 1 0)     (0 1 0)                       2:3       67.7  +1.64 -0.96
Ge         (1 1 0)     (0 1 0)                       2:3       67.8  +1.73 -0.88
substrates that match: 9 of 29, the first 6 shown
```

```
S4: P-1, a b c 5.060 7.312 7.845, angles 70.3 88.6 77.1, from DFT
substrate  face        film plane  cells, film:substrate  area (Å²)  film's strains (%)
CdTe       (1 1 0)     (1 1 0)                       1:2       60.2  +2.93 -1.33
MgO        (1 1 0)     (0 1 -1)                      1:5       62.0  +1.46 -1.56
Al2O3      (1 1 -2 0)  (0 0 1)                       2:2       71.1  +1.61 -3.00
Cu         (1 1 1)     (0 1 1)                      2:16       87.8  +1.70 -0.93
Pt         (1 1 1)     (1 0 0)                      2:16      106.9  +0.55 -1.52
MgF2       (1 1 0)     (1 1 0)                       2:6      118.1  +2.53 -2.77
substrates that match: 6 of 29
```

```
S3: P-1, a b c 4.548 7.720 7.921, angles 90.5 91.5 95.9, from DFT
substrate  face        film plane  cells, film:substrate  area (Å²)  film's strains (%)
CdTe       (1 1 1)     (0 1 0)                       1:2       36.9  +2.49 -0.14
NdGaO3     (1 0 1)     (1 0 0)                       1:1       59.6  -0.04 -2.48
GaP        (0 0 1)     (1 0 0)                       1:4       59.2  -0.29 -2.96
SrTiO3     (0 0 1)     (1 0 0)                       1:4       60.7  +1.03 -1.67
Cu         (1 1 1)     (0 1 0)                      2:13       71.4  +0.85 -1.73
NaCl       (0 0 1)     (1 0 0)                       1:4       61.6  +1.77 -0.96
substrates that match: 15 of 29, the first 6 shown
```

Those substrates' conventional cells, in Å, as relaxed in r²SCAN+rVV10:
```
Pt       Fm-3m     3.929 3.929 3.929
InP      F-43m     5.887 5.887 5.887
Au       Fm-3m     4.103 4.103 4.103
LiF      Fm-3m     3.977 3.977 3.977
Al2O3    R-3c      4.750 4.750 12.962
MgAl2O4  Fd-3m     8.064 8.064 8.064
MgO      Fm-3m     4.187 4.187 4.187
KCl      Fm-3m     6.230 6.230 6.230
SrTiO3   Pm-3m     3.897 3.897 3.897
GaP      F-43m     5.439 5.439 5.439
Si       Fd-3m     5.434 5.434 5.434
CaF2     Fm-3m     5.413 5.413 5.413
KTaO3    Pm-3m     3.982 3.982 3.982
Ge       Fd-3m     5.654 5.654 5.654
GaAs     F-43m     5.649 5.649 5.649
KBr      Fm-3m     6.537 6.537 6.537
CdTe     F-43m     6.523 6.523 6.523
Cu       Fm-3m     3.561 3.561 3.561
MgF2     P4_2/mnm  4.595 4.595 3.030
NdGaO3   Pnma      5.504 7.711 5.429
NaCl     Fm-3m     5.551 5.551 5.551
```
